# Polymorphs under pressure: Rb3Li2Tl2Ag2Sb9O27, polymorph F1

DFT here is VASP in r²SCAN+rVV10.

The nominal charges in Rb3Li2Tl2Ag2Sb9O27 are Rb +1, Li +1, Tl +1, Ag +1, Sb +5 and O -2.

## The polymorphs of Rb3Li2Tl2Ag2Sb9O27 under pressure

Pressure favours the denser polymorph, since its free energy rises at a rate equal to its volume. All are counted from F1, which has the lowest free energy at 300 K among those calculated in DFT, though it need not have the lowest static energy. To first order, one that lies ΔF above it and differs in volume by ΔV overtakes it at P = −ΔF/ΔV, where one GPa times one Å³ is 6.2415 meV. The static energy ΔE gives a second estimate, without vibrations or the orderings' entropy.

No new runs are needed for this. A static energy is that of the polymorph's lowest state, as it was relaxed for the ranking in r²SCAN+rVV10, with no spin–orbit coupling, and a volume is the mean over its states by their shares at 300 K. The free energies are those of the polymorphs' ranking, which adds the learned potential's harmonic vibrations and the orderings' entropy to DFT's energies. A relaxation settles a volume only roughly, so a ΔV within a chosen 0.5%, here 0.071 Å³/atom, is taken to leave the crossing unresolved.

| polymorph | volume (Å³/atom) | ΔV (Å³/atom) | ΔF at 300 K (meV/atom) | static ΔE (meV/atom) | crossing at 300 K (GPa) | static crossing (GPa) |
| --- | --- | --- | --- | --- | --- | --- |
| F1 | 14.248 | 0.000 | 0.00 | 0.00 | — | — |
| S23 | 13.855 | -0.393 | +1.88 | +2.32 | 0.77 | 0.95 |
| S29 | 13.874 | -0.374 | +2.51 | +2.49 | 1.08 | 1.07 |
| S3 | 14.398 | +0.150 | +3.47 | +2.40 | none | none |
| S6 | 14.578 | +0.330 | +4.32 | +3.29 | none | none |
| S7 | 14.594 | +0.346 | +4.38 | +3.44 | none | none |
| S10 | 14.574 | +0.326 | +4.38 | +3.28 | none | none |
| S11 | 14.578 | +0.330 | +4.41 | +3.32 | none | none |
| S15 | 14.599 | +0.351 | +5.04 | +3.92 | none | none |
| S16 | 14.605 | +0.357 | +5.04 | +4.00 | none | none |

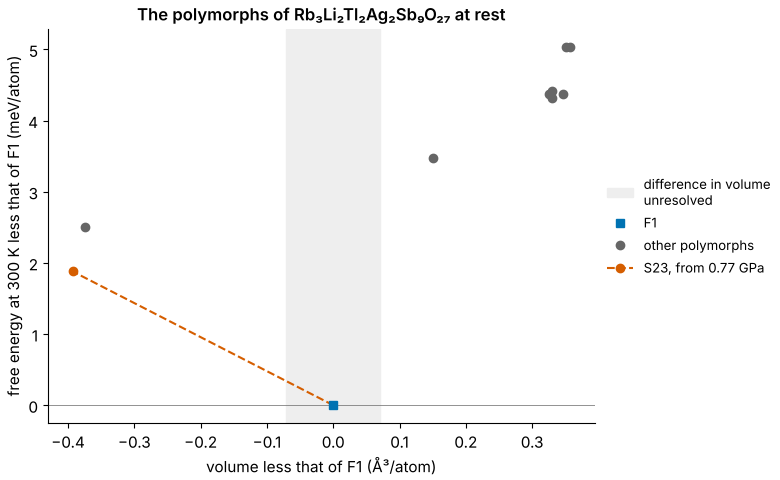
Each polymorph's free energy at 300 K against its static volume, both counted from those of F1. Pressure favours the points to the left. A dashed line leads to each polymorph that takes over, and its steepness is proportional to the pressure at which it does.

First order neglects that two polymorphs may compress differently, so it holds only at a pressure that is small beside the bulk modulus. That of F1's main ordering is 79.0 GPa, and the order is followed to a fifth of it, 15.8 GPa. At 300 K, S23 takes over from F1 at 1.88/(0.393 × 6.2415) = 0.77 GPa. Moving their difference in volume by 0.071 either way makes that 0.65 to 0.94 GPa, and each meV per atom of error in their free energies moves it by 0.41 GPa. Allowing for a volume that is up to 0.071 Å³/atom smaller than calculated, S29 might overtake S23 below 15.8 GPa.

### How far to trust it

The thermal terms are the learned potential's and harmonic, which is poor for a polymorph with soft modes, and nothing here measures their error. The volumes are static ones at rest, so thermal expansion is left out. Only polymorphs that were calculated in DFT are compared, so a denser one that is high at rest would be missed, and so would decomposition into other compounds.
